# Infrared spectrum and reflectivity: Na9CaCu9Hg6Pd2Br36, polymorph F1

The nominal charges in Na9CaCu9Hg6Pd2Br36 are Na +1, Ca +2, Cu +1, Hg +2, Pd +2 and Br -1.

The state of this polymorph that was run is F1-1.

## The lines

A vibration absorbs infrared light if it moves charge. Its dipole p is the sum over the atoms of the Born charge times the mass-weighted eigenvector over the root of the mass. The modes are from r²SCAN+rVV10 and the Born charges from r²SCAN, both in our DFT code. A line's strength, averaged over directions, is 974.88 |p|² in km/mol of cells, with p in e/√amu. For the strongest, at 219 cm⁻¹ (A), that is 974.88 × 0.16114 = 157.1 km/mol, and the cell holds one formula unit.

| cm⁻¹ | µm | Symmetry | Strength (km/mol per formula unit) | Share of all (%) | Share along x, y, z (%) | Kinetic energy and motion |
| --- | --- | --- | --- | --- | --- | --- |
| 12.3 | 809.9 | A | 8.69 | 0.2 | 90 8 2 | Hg 39%, Cu 37%, Br 22% |
| 16.9 | 592.7 | A | 2.41 | 0.1 | 6 93 0 | Hg 61%, Br 26% |
| 18.5 | 539.7 | A | 0.794 | 0.0 | 27 70 4 | Hg 56%, Cu 24%, Br 19% |
| 21.2 | 472.1 | A | 13.7 | 0.3 | 28 70 3 | Hg 57%, Br 29% |
| 23.0 | 434.8 | A | 1.70 | 0.0 | 1 99 0 | Br 64%, Hg 24% |
| 23.9 | 418.0 | A | 3.79 | 0.1 | 13 83 4 | Hg 45%, Br 36% |
| 24.6 | 406.8 | A | 2.05 | 0.0 | 68 17 14 | Hg 39%, Br 31%, Cu 27% |
| 25.9 | 385.6 | A | 6.57 | 0.1 | 1 91 8 | Hg 47%, Br 27%, Cu 24% |
| 27.2 | 367.4 | A | 2.08 | 0.0 | 92 5 3 | Hg 39%, Br 33%, Cu 26% |
| 27.9 | 358.9 | A | 10.3 | 0.2 | 18 81 1 | Hg 56%, Br 35% |
| 28.5 | 351.2 | A | 3.06 | 0.1 | 4 83 13 | Hg 44%, Br 38% |
| 29.3 | 340.9 | A | 1.02 | 0.0 | 74 17 9 | Br 48%, Hg 26%, Cu 19% |
| 29.7 | 336.5 | A | 7.14 | 0.2 | 0 90 10 | Br 41%, Hg 35%, Cu 20% |
| 31.0 | 322.8 | A | 1.82 | 0.0 | 0 99 1 | Br 39%, Hg 39%, Cu 17% |
| 31.8 | 314.5 | A | 10.9 | 0.2 | 22 75 3 | Br 44%, Hg 36%, Cu 15% |
| 32.6 | 306.8 | A | 11.4 | 0.2 | 26 73 2 | Br 44%, Hg 27%, Cu 20% |
| 33.1 | 301.9 | A | 2.79 | 0.1 | 8 83 9 | Br 53%, Hg 27% |
| 33.9 | 294.8 | A | 2.15 | 0.0 | 20 76 4 | Br 40%, Hg 29%, Cu 27% |
| 34.7 | 288.0 | A | 6.77 | 0.1 | 0 84 16 | Br 39%, Hg 31%, Cu 24% |
| 35.2 | 283.7 | A | 12.5 | 0.3 | 47 52 1 | Br 42%, Hg 33%, Cu 23% |
| 36.1 | 276.8 | A | 1.92 | 0.0 | 0 98 1 | Br 56%, Cu 22% |
| 36.9 | 270.8 | A | 6.46 | 0.1 | 4 24 73 | Br 50%, Hg 24%, Cu 19% |
| 37.1 | 269.5 | A | 7.56 | 0.2 | 54 45 1 | Br 54%, Hg 22%, Cu 19% |
| 37.6 | 265.6 | A | 1.67 | 0.0 | 4 88 8 | Br 56%, Hg 26% |
| 38.0 | 263.2 | A | 5.98 | 0.1 | 16 81 3 | Br 52%, Hg 23%, Cu 21% |
| 38.6 | 259.0 | A | 3.71 | 0.1 | 44 19 37 | Br 59%, Hg 19% |
| 39.1 | 255.5 | A | 0.436 | 0.0 | 32 64 4 | Br 52%, Hg 21%, Cu 16% |
| 39.4 | 253.6 | A | 8.47 | 0.2 | 32 41 27 | Br 48%, Hg 29%, Cu 20% |
| 40.6 | 246.2 | A | 4.53 | 0.1 | 76 5 19 | Br 52%, Hg 25%, Cu 17% |
| 41.6 | 240.4 | A | 2.47 | 0.1 | 87 12 1 | Br 46%, Hg 26%, Cu 23% |
| 42.1 | 237.6 | A | 4.75 | 0.1 | 18 27 55 | Br 49%, Cu 25%, Hg 21% |
| 42.2 | 236.8 | A | 1.94 | 0.0 | 40 59 1 | Br 56%, Hg 20%, Cu 17% |
| 43.4 | 230.4 | A | 6.68 | 0.1 | 13 44 42 | Br 57%, Cu 19%, Hg 17% |
| 43.9 | 227.6 | A | 0.490 | 0.0 | 88 7 5 | Br 65% |
| 44.7 | 223.6 | A | 0.833 | 0.0 | 50 37 13 | Br 59%, Cu 24% |
| 45.4 | 220.3 | A | 2.68 | 0.1 | 29 43 28 | Br 63%, Cu 18% |
| 45.9 | 217.8 | A | 1.04 | 0.0 | 0 83 17 | Br 65%, Cu 18% |
| 47.3 | 211.4 | A | 4.97 | 0.1 | 61 1 39 | Br 64%, Cu 18% |
| 48.4 | 206.5 | A | 9.45 | 0.2 | 8 34 58 | Br 55%, Cu 22%, Hg 16% |
| 49.3 | 202.9 | A | 3.26 | 0.1 | 46 28 27 | Br 66%, Cu 19% |
| 49.7 | 201.2 | A | 0.549 | 0.0 | 12 30 58 | Br 64%, Cu 19% |
| 50.0 | 200.1 | A | 8.22 | 0.2 | 1 34 65 | Br 75%, Cu 17% |
| 50.6 | 197.5 | A | 0.352 | 0.0 | 55 43 2 | Br 63%, Cu 25% |
| 51.1 | 195.5 | A | 0.969 | 0.0 | 67 23 10 | Br 64%, Cu 18% |
| 52.1 | 191.8 | A | 2.10 | 0.0 | 22 8 71 | Br 67%, Cu 20% |
| 52.8 | 189.3 | A | 0.627 | 0.0 | 4 7 89 | Br 71%, Cu 15% |
| 53.5 | 187.1 | A | 8.67 | 0.2 | 81 5 13 | Br 67%, Cu 21% |
| 54.3 | 184.0 | A | 23.7 | 0.5 | 96 3 0 | Br 68%, Cu 20% |
| 54.7 | 182.8 | A | 13.2 | 0.3 | 38 27 35 | Br 70%, Cu 18% |
| 55.4 | 180.5 | A | 2.79 | 0.1 | 3 3 95 | Br 64%, Cu 22% |
| 57.1 | 175.2 | A | 11.9 | 0.3 | 20 43 37 | Br 71% |
| 58.0 | 172.6 | A | 12.3 | 0.3 | 12 3 85 | Br 68%, Cu 22% |
| 58.4 | 171.2 | A | 7.09 | 0.2 | 19 0 81 | Br 66%, Cu 20% |
| 59.2 | 169.1 | A | 2.93 | 0.1 | 18 71 11 | Br 71% |
| 61.2 | 163.4 | A | 14.2 | 0.3 | 0 75 24 | Br 70% |
| 61.5 | 162.5 | A | 11.1 | 0.2 | 19 77 3 | Br 74% |
| 63.0 | 158.9 | A | 4.95 | 0.1 | 3 54 43 | Br 72% |
| 64.9 | 154.1 | A | 11.2 | 0.2 | 23 27 50 | Br 74% |
| 65.6 | 152.5 | A | 0.396 | 0.0 | 13 6 81 | Br 76% |
| 66.0 | 151.4 | A | 19.6 | 0.4 | 10 20 69 | Br 72%, Cu 16% |
| 67.0 | 149.2 | A | 1.74 | 0.0 | 58 21 21 | Br 75% |
| 67.3 | 148.5 | A | 9.92 | 0.2 | 24 8 68 | Br 71% |
| 68.3 | 146.4 | A | 10.8 | 0.2 | 1 24 76 | Br 76% |
| 69.1 | 144.7 | A | 10.4 | 0.2 | 19 28 52 | Br 68%, Cu 19% |
| 70.4 | 142.0 | A | 6.91 | 0.1 | 80 17 2 | Br 79% |
| 71.2 | 140.4 | A | 2.66 | 0.1 | 0 47 53 | Br 69%, Cu 15% |
| 71.9 | 139.1 | A | 3.33 | 0.1 | 51 2 47 | Br 80% |
| 73.4 | 136.2 | A | 3.65 | 0.1 | 28 7 65 | Br 82% |
| 74.3 | 134.6 | A | 4.53 | 0.1 | 58 41 1 | Br 72% |
| 75.3 | 132.8 | A | 0.969 | 0.0 | 29 56 15 | Br 75% |
| 75.6 | 132.2 | A | 3.08 | 0.1 | 28 0 72 | Br 80% |
| 77.3 | 129.4 | A | 2.94 | 0.1 | 17 45 37 | Br 83% |
| 78.1 | 128.1 | A | 5.17 | 0.1 | 25 73 1 | Br 79% |
| 79.7 | 125.5 | A | 1.17 | 0.0 | 30 49 22 | Br 78% |
| 81.0 | 123.5 | A | 9.21 | 0.2 | 6 79 15 | Br 79% |
| 82.8 | 120.8 | A | 27.6 | 0.6 | 41 47 12 | Br 77% |
| 84.8 | 117.9 | A | 7.35 | 0.2 | 3 66 32 | Br 83% |
| 85.5 | 117.0 | A | 14.3 | 0.3 | 67 24 9 | Br 78% |
| 86.8 | 115.2 | A | 37.1 | 0.8 | 33 55 13 | Br 75% |
| 87.2 | 114.7 | A | 17.4 | 0.4 | 31 33 36 | Br 80% |
| 88.5 | 113.0 | A | 24.9 | 0.5 | 20 80 0 | Br 79% |
| 89.7 | 111.5 | A | 8.98 | 0.2 | 52 12 36 | Br 75% |
| 91.0 | 109.9 | A | 9.91 | 0.2 | 24 5 71 | Br 79% |
| 92.3 | 108.3 | A | 1.68 | 0.0 | 58 10 33 | Br 73% |
| 93.5 | 107.0 | A | 12.5 | 0.3 | 89 0 11 | Br 68%, Cu 17% |
| 94.1 | 106.3 | A | 15.1 | 0.3 | 32 1 67 | Br 72% |
| 94.5 | 105.8 | A | 32.8 | 0.7 | 55 31 13 | Br 67% |
| 96.0 | 104.2 | A | 2.24 | 0.0 | 64 36 1 | Br 80% |
| 97.5 | 102.5 | A | 18.5 | 0.4 | 43 39 18 | Br 73% |
| 98.5 | 101.5 | A | 12.3 | 0.3 | 0 27 73 | Br 70% |
| 100.2 | 99.8 | A | 14.9 | 0.3 | 75 2 23 | Br 74% |
| 101.6 | 98.4 | A | 66.6 | 1.4 | 16 65 18 | Br 78% |
| 102.7 | 97.4 | A | 22.3 | 0.5 | 3 97 0 | Br 69% |
| 104.6 | 95.6 | A | 12.1 | 0.3 | 44 55 2 | Br 62%, Pd 22% |
| 105.2 | 95.1 | A | 64.2 | 1.4 | 4 22 74 | Br 74% |
| 106.0 | 94.4 | A | 63.7 | 1.4 | 59 29 12 | Br 78% |
| 106.6 | 93.8 | A | 17.8 | 0.4 | 1 96 2 | Br 71% |
| 107.8 | 92.8 | A | 11.7 | 0.3 | 0 7 93 | Br 67% |
| 108.2 | 92.4 | A | 5.55 | 0.1 | 34 32 34 | Br 55%, Pd 31% |
| 109.8 | 91.1 | A | 14.5 | 0.3 | 63 1 36 | Br 86% |
| 111.5 | 89.7 | A | 21.7 | 0.5 | 42 57 0 | Br 69%, Cu 21% |
| 111.7 | 89.5 | A | 1.06 | 0.0 | 3 26 71 | Br 75% |
| 114.4 | 87.4 | A | 12.5 | 0.3 | 33 5 62 | Br 76% |
| 117.0 | 85.5 | A | 49.7 | 1.1 | 43 0 57 | Br 72% |
| 117.5 | 85.1 | A | 30.4 | 0.6 | 8 85 6 | Br 81% |
| 118.2 | 84.6 | A | 11.4 | 0.2 | 87 2 11 | Br 77% |
| 120.5 | 83.0 | A | 17.2 | 0.4 | 4 74 22 | Br 61%, Cu 23% |
| 122.1 | 81.9 | A | 7.85 | 0.2 | 91 4 5 | Br 74% |
| 124.4 | 80.4 | A | 31.0 | 0.7 | 4 70 26 | Br 60%, Na 27% |
| 126.8 | 78.9 | A | 20.6 | 0.4 | 93 6 2 | Br 62%, Cu 21%, Na 15% |
| 127.3 | 78.6 | A | 70.2 | 1.5 | 19 73 7 | Br 53%, Na 34% |
| 128.8 | 77.7 | A | 35.3 | 0.8 | 16 50 34 | Br 60%, Na 27% |
| 131.4 | 76.1 | A | 11.1 | 0.2 | 50 8 42 | Br 77% |
| 131.6 | 76.0 | A | 36.0 | 0.8 | 2 6 92 | Br 55%, Na 32% |
| 134.7 | 74.2 | A | 41.7 | 0.9 | 5 39 56 | Br 62%, Cu 22% |
| 134.8 | 74.2 | A | 99.0 | 2.1 | 85 15 0 | Na 60%, Br 34% |
| 135.7 | 73.7 | A | 46.7 | 1.0 | 45 19 36 | Br 63%, Na 21% |
| 137.0 | 73.0 | A | 8.66 | 0.2 | 32 45 23 | Br 58%, Na 33% |
| 138.4 | 72.3 | A | 17.5 | 0.4 | 81 0 19 | Br 73% |
| 139.9 | 71.5 | A | 13.4 | 0.3 | 24 0 76 | Br 52%, Na 26%, Cu 18%; stretches Cu–Br |
| 141.4 | 70.7 | A | 86.4 | 1.8 | 60 34 6 | Br 61% |
| 142.5 | 70.2 | A | 69.8 | 1.5 | 19 45 36 | Br 59%, Na 23%, Cu 16% |
| 142.7 | 70.1 | A | 0.743 | 0.0 | 12 70 18 | Br 61%, Na 28% |
| 144.2 | 69.4 | A | 72.5 | 1.6 | 1 94 5 | Br 69%, Cu 17%; stretches Cu–Br |
| 144.8 | 69.1 | A | 7.43 | 0.2 | 15 69 16 | Br 79% |
| 146.2 | 68.4 | A | 6.06 | 0.1 | 62 38 1 | Na 54%, Br 37% |
| 148.2 | 67.5 | A | 93.2 | 2.0 | 13 0 87 | Br 59%, Na 23%, Cu 16% |
| 148.8 | 67.2 | A | 40.3 | 0.9 | 74 26 0 | Br 59%, Na 21%, Cu 18% |
| 150.5 | 66.4 | A | 20.7 | 0.4 | 28 63 9 | Br 61%, Na 20%, Cu 17% |
| 151.1 | 66.2 | A | 42.4 | 0.9 | 94 4 2 | Br 67%, Cu 19% |
| 151.8 | 65.9 | A | 68.0 | 1.5 | 94 0 6 | Br 58%, Na 25%, Cu 15% |
| 153.1 | 65.3 | A | 22.2 | 0.5 | 5 78 17 | Br 47%, Na 28%, Cu 24%; stretches Cu–Br |
| 153.8 | 65.0 | A | 82.5 | 1.8 | 0 19 80 | Br 53%, Na 23%, Cu 18% |
| 154.8 | 64.6 | A | 23.9 | 0.5 | 30 29 41 | Br 52%, Na 30%, Cu 16% |
| 155.8 | 64.2 | A | 53.8 | 1.2 | 0 27 73 | Br 54%, Na 32% |
| 156.1 | 64.0 | A | 25.9 | 0.6 | 13 80 7 | Na 58%, Br 30% |
| 157.9 | 63.3 | A | 45.6 | 1.0 | 10 86 4 | Br 60%, Na 21%, Cu 18%; stretches Cu–Br |
| 160.1 | 62.5 | A | 28.9 | 0.6 | 4 92 3 | Na 52%, Br 38% |
| 160.6 | 62.3 | A | 39.4 | 0.8 | 18 36 46 | Na 44%, Br 40%, Cu 15% |
| 161.5 | 61.9 | A | 62.1 | 1.3 | 57 34 10 | Na 53%, Br 37% |
| 162.9 | 61.4 | A | 41.7 | 0.9 | 79 5 15 | Br 59%, Na 27% |
| 163.2 | 61.3 | A | 3.79 | 0.1 | 3 91 6 | Na 58%, Br 36% |
| 164.5 | 60.8 | A | 3.65 | 0.1 | 32 3 66 | Na 54%, Br 41% |
| 165.2 | 60.5 | A | 56.4 | 1.2 | 73 0 27 | Br 52%, Na 33% |
| 166.1 | 60.2 | A | 73.4 | 1.6 | 9 2 88 | Br 53%, Na 35% |
| 166.4 | 60.1 | A | 79.7 | 1.7 | 14 0 86 | Br 53%, Na 37% |
| 167.3 | 59.8 | A | 140 | 3.0 | 21 66 12 | Na 52%, Br 36% |
| 168.0 | 59.5 | A | 14.8 | 0.3 | 78 9 13 | Br 57%, Na 28% |
| 169.1 | 59.1 | A | 19.3 | 0.4 | 5 61 34 | Br 64%, Na 17% |
| 169.7 | 58.9 | A | 61.6 | 1.3 | 36 32 32 | Br 53%, Na 29%, Cu 16% |
| 170.6 | 58.6 | A | 19.2 | 0.4 | 19 80 1 | Br 44%, Na 38%, Cu 16% |
| 171.5 | 58.3 | A | 16.6 | 0.4 | 52 2 46 | Na 46%, Br 38% |
| 173.1 | 57.8 | A | 19.5 | 0.4 | 11 47 42 | Na 59%, Br 35% |
| 173.7 | 57.6 | A | 50.7 | 1.1 | 8 91 2 | Br 51%, Na 26%, Cu 22%; stretches Cu–Br |
| 175.4 | 57.0 | A | 27.1 | 0.6 | 13 1 86 | Br 60%, Na 28% |
| 176.5 | 56.6 | A | 53.5 | 1.1 | 5 88 8 | Na 45%, Br 39% |
| 177.6 | 56.3 | A | 52.0 | 1.1 | 50 3 47 | Na 49%, Br 38% |
| 179.2 | 55.8 | A | 57.7 | 1.2 | 31 21 48 | Br 52%, Cu 31%; stretches Cu–Br |
| 181.2 | 55.2 | A | 7.79 | 0.2 | 31 30 39 | Br 63%, Na 28% |
| 181.6 | 55.1 | A | 28.2 | 0.6 | 22 31 47 | Br 42%, Na 34%, Cu 21% |
| 182.8 | 54.7 | A | 24.0 | 0.5 | 72 0 27 | Br 52%, Na 23%, Cu 22%; stretches Cu–Br |
| 184.8 | 54.1 | A | 34.3 | 0.7 | 22 2 76 | Br 51%, Na 31%, Cu 15% |
| 185.6 | 53.9 | A | 13.1 | 0.3 | 7 54 39 | Br 44%, Cu 44%; stretches Cu–Br |
| 186.8 | 53.5 | A | 17.8 | 0.4 | 9 24 66 | Br 49%, Cu 43%; stretches Cu–Br |
| 187.5 | 53.3 | A | 102 | 2.2 | 10 3 87 | Na 70%, Br 22% |
| 188.1 | 53.2 | A | 26.7 | 0.6 | 5 53 42 | Br 43%, Na 34%, Cu 19%; stretches Cu–Br |
| 188.5 | 53.1 | A | 18.0 | 0.4 | 4 69 27 | Br 41%, Na 40%, Cu 16% |
| 191.5 | 52.2 | A | 78.9 | 1.7 | 72 28 0 | Br 46%, Cu 35%, Na 16%; stretches Cu–Br |
| 192.9 | 51.8 | A | 98.0 | 2.1 | 89 6 6 | Na 52%, Br 33% |
| 194.3 | 51.5 | A | 136 | 2.9 | 70 8 22 | Na 48%, Br 33%, Cu 15% |
| 195.9 | 51.0 | A | 29.2 | 0.6 | 93 6 1 | Br 45%, Cu 32%, Na 20%; stretches Cu–Br |
| 197.3 | 50.7 | A | 31.4 | 0.7 | 56 28 16 | Br 41%, Na 30%, Cu 27%; stretches Cu–Br |
| 199.1 | 50.2 | A | 130 | 2.8 | 77 21 2 | Na 39%, Br 30%, Ca 24% |
| 199.9 | 50.0 | A | 15.2 | 0.3 | 25 4 71 | Na 66%, Br 25% |
| 203.2 | 49.2 | A | 45.1 | 1.0 | 30 37 33 | Ca 36%, Na 34%, Br 26% |
| 205.4 | 48.7 | A | 79.9 | 1.7 | 25 75 0 | Br 51%, Cu 44%; stretches Cu–Br |
| 206.5 | 48.4 | A | 11.4 | 0.2 | 57 1 42 | Br 53%, Hg 33%; stretches Hg–Br |
| 213.9 | 46.7 | A | 84.1 | 1.8 | 28 34 38 | Ca 47%, Br 33% |
| 214.4 | 46.6 | A | 28.2 | 0.6 | 27 41 32 | Br 53%, Hg 21%, Ca 19%; stretches Hg–Br |
| 218.5 | 45.8 | A | 157 | 3.4 | 34 14 53 | Ca 69%, Br 17% |
| 226.0 | 44.2 | A | 63.6 | 1.4 | 58 1 41 | Br 43%, Pd 35% |
| 226.8 | 44.1 | A | 19.5 | 0.4 | 95 1 4 | Pd 58%, Br 38% |
| 227.2 | 44.0 | A | 35.7 | 0.8 | 23 1 75 | Br 47%, Pd 27%, Hg 19%; stretches Hg–Br |
| 232.2 | 43.1 | A | 51.3 | 1.1 | 11 56 34 | Pd 59%, Br 35% |
| 235.8 | 42.4 | A | 35.1 | 0.7 | 37 36 27 | Pd 58%, Br 37% |
| 245.5 | 40.7 | A | 50.3 | 1.1 | 0 0 100 | Br 57%, Hg 41%; stretches Hg–Br |

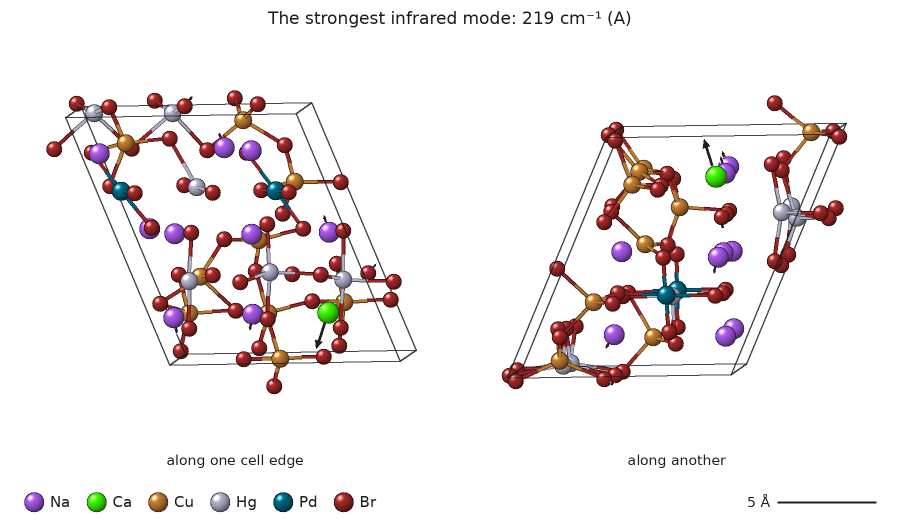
The strongest infrared mode of polymorph F1 of Na9CaCu9Hg6Pd2Br36, at 219 cm⁻¹ (A). Its kinetic energy and motion: Ca 69%, Br 17%. The arrows give the atoms' displacements, much enlarged and seen along two edges of the cell. Those under 15% of the largest are left out.

## The spectrum

A line's oscillator tensor is S(αβ) = 4π(e²/4πε₀) p(α) p(β)/V, with e²/4πε₀ = 14.400 eV Å and V = 1705.51 Å³, times 521.47² to put it in cm⁻². With ε∞, from the permittivity's run, in the last row:

| cm⁻¹ | S xx | yy | zz | yz | xz | xy |
| --- | --- | --- | --- | --- | --- | --- |
| 12.3 | 232 | 21 | 4 | -9 | 31 | -70 |
| 16.9 | 5 | 67 | 0 | 3 | -1 | -17 |
| 18.5 | 6 | 16 | 1 | 4 | -2 | -10 |
| 21.2 | 112 | 283 | 11 | 55 | -35 | -178 |
| 23.0 | 0 | 50 | 0 | -1 | 0 | -4 |
| 23.9 | 15 | 93 | 5 | -21 | -8 | 37 |
| 24.6 | 41 | 11 | 9 | -9 | -19 | 21 |
| 25.9 | 3 | 177 | 15 | 51 | -7 | -23 |
| 27.2 | 57 | 3 | 2 | -2 | 10 | -13 |
| 27.9 | 56 | 249 | 2 | -21 | 10 | -118 |
| 28.5 | 4 | 75 | 12 | 30 | 7 | 17 |
| 29.3 | 22 | 5 | 3 | 4 | 8 | 11 |
| 29.7 | 0 | 189 | 22 | -64 | -1 | 3 |
| 31.0 | 0 | 53 | 0 | 5 | 0 | 3 |
| 31.8 | 71 | 242 | 9 | 47 | -26 | -131 |
| 32.6 | 86 | 245 | 5 | -37 | 22 | -145 |
| 33.1 | 6 | 69 | 7 | 23 | -7 | -21 |
| 33.9 | 13 | 49 | 2 | 11 | 5 | 25 |
| 34.7 | 0 | 168 | 32 | -73 | 0 | 0 |
| 35.2 | 173 | 194 | 3 | -24 | 22 | -183 |
| 36.1 | 0 | 56 | 1 | 7 | 0 | 1 |
| 36.9 | 7 | 45 | 139 | 79 | -32 | -18 |
| 37.1 | 121 | 101 | 1 | -11 | 12 | -111 |
| 37.6 | 2 | 44 | 4 | -13 | 3 | -9 |
| 38.0 | 29 | 143 | 5 | 28 | -12 | -64 |
| 38.6 | 48 | 21 | 40 | -29 | -44 | 32 |
| 39.1 | 4 | 8 | 1 | -2 | 1 | -6 |
| 39.4 | 80 | 103 | 68 | -83 | -74 | 91 |
| 40.6 | 102 | 6 | 26 | 13 | 51 | 25 |
| 41.6 | 64 | 9 | 1 | 2 | -6 | -24 |
| 42.1 | 26 | 38 | 77 | -54 | -44 | 31 |
| 42.2 | 23 | 34 | 1 | 5 | 4 | 28 |
| 43.4 | 27 | 87 | 84 | -85 | 47 | -48 |
| 43.9 | 13 | 1 | 1 | -1 | 3 | -3 |
| 44.7 | 12 | 9 | 3 | 5 | 6 | 11 |
| 45.4 | 23 | 34 | 22 | -28 | -22 | 28 |
| 45.9 | 0 | 25 | 5 | -12 | -1 | 2 |
| 47.3 | 89 | 1 | 57 | -7 | -71 | 9 |
| 48.4 | 22 | 96 | 161 | 125 | 60 | 46 |
| 49.3 | 44 | 27 | 26 | 26 | -34 | -34 |
| 49.7 | 2 | 5 | 9 | -7 | -4 | 3 |
| 50.0 | 3 | 82 | 158 | 114 | -23 | -17 |
| 50.6 | 6 | 5 | 0 | -1 | -1 | 5 |
| 51.1 | 19 | 7 | 3 | 4 | 7 | 11 |
| 52.1 | 14 | 5 | 44 | -14 | 24 | -8 |
| 52.8 | 1 | 1 | 17 | 5 | 4 | 1 |
| 53.5 | 209 | 14 | 34 | -22 | 84 | -54 |
| 54.3 | 676 | 23 | 3 | 8 | -41 | -126 |
| 54.7 | 149 | 105 | 138 | -120 | -143 | 125 |
| 55.4 | 2 | 2 | 78 | -13 | 14 | -2 |
| 57.1 | 71 | 150 | 132 | -141 | -97 | 103 |
| 58.0 | 43 | 11 | 308 | 59 | 116 | 22 |
| 58.4 | 40 | 0 | 169 | -8 | -83 | 4 |
| 59.2 | 16 | 61 | 10 | -25 | 12 | -31 |
| 61.2 | 1 | 317 | 102 | -180 | -9 | 16 |
| 61.5 | 63 | 254 | 11 | -53 | -26 | 127 |
| 63.0 | 4 | 79 | 64 | -71 | 15 | -17 |
| 64.9 | 77 | 89 | 165 | 122 | -113 | -83 |
| 65.6 | 2 | 1 | 10 | -3 | 4 | -1 |
| 66.0 | 61 | 118 | 402 | 218 | -156 | -85 |
| 67.0 | 30 | 11 | 11 | 11 | -18 | -18 |
| 67.3 | 71 | 23 | 200 | 68 | 119 | 40 |
| 68.3 | 2 | 76 | 241 | 135 | 21 | 12 |
| 69.1 | 59 | 87 | 161 | -119 | 98 | -72 |
| 70.4 | 164 | 35 | 5 | 13 | -28 | -76 |
| 71.2 | 0 | 37 | 42 | -39 | -4 | 4 |
| 71.9 | 51 | 1 | 46 | -8 | 48 | -9 |
| 73.4 | 30 | 7 | 70 | -23 | 46 | -15 |
| 74.3 | 77 | 56 | 1 | 8 | -10 | -66 |
| 75.3 | 8 | 16 | 4 | -8 | 6 | -12 |
| 75.6 | 26 | 0 | 66 | 2 | 41 | 1 |
| 77.3 | 15 | 39 | 32 | -36 | 22 | -24 |
| 78.1 | 39 | 112 | 2 | 14 | -8 | -66 |
| 79.7 | 10 | 17 | 8 | 11 | -9 | -13 |
| 81.0 | 15 | 217 | 41 | -94 | -25 | 58 |
| 82.8 | 337 | 384 | 95 | -191 | 179 | -360 |
| 84.8 | 6 | 143 | 69 | -99 | 20 | -29 |
| 85.5 | 283 | 103 | 37 | 62 | 102 | 170 |
| 86.8 | 357 | 602 | 138 | 289 | 222 | 464 |
| 87.2 | 161 | 170 | 185 | 177 | -172 | -165 |
| 88.5 | 150 | 588 | 0 | 4 | 2 | 297 |
| 89.7 | 138 | 32 | 96 | 55 | -115 | -66 |
| 91.0 | 71 | 15 | 207 | -55 | -121 | 33 |
| 92.3 | 29 | 5 | 16 | -9 | 22 | -12 |
| 93.5 | 328 | 0 | 41 | 3 | -115 | -8 |
| 94.1 | 145 | 4 | 299 | 34 | 208 | 24 |
| 94.5 | 536 | 305 | 130 | -200 | 264 | -405 |
| 96.0 | 42 | 24 | 0 | 3 | -4 | -32 |
| 97.5 | 237 | 213 | 99 | 145 | -153 | -225 |
| 98.5 | 0 | 100 | 265 | 163 | 2 | 1 |
| 100.2 | 330 | 7 | 103 | 27 | -184 | -48 |
| 101.6 | 322 | 1285 | 364 | 684 | 343 | 644 |
| 102.7 | 20 | 638 | 0 | 17 | 3 | 113 |
| 104.6 | 156 | 196 | 6 | 34 | -30 | -175 |
| 105.2 | 68 | 424 | 1410 | -773 | 309 | -170 |
| 106.0 | 1115 | 540 | 230 | 352 | -506 | -776 |
| 106.6 | 8 | 509 | 11 | -75 | 9 | -62 |
| 107.8 | 1 | 25 | 322 | -89 | 17 | -5 |
| 108.2 | 55 | 53 | 56 | -54 | 56 | -54 |
| 109.8 | 271 | 4 | 155 | 23 | 205 | 31 |
| 111.5 | 272 | 368 | 3 | -33 | -28 | 316 |
| 111.7 | 1 | 8 | 22 | 14 | -4 | -3 |
| 114.4 | 122 | 19 | 230 | -66 | 168 | -48 |
| 117.0 | 634 | 5 | 831 | -61 | -726 | 54 |
| 117.5 | 73 | 769 | 58 | -211 | -65 | 237 |
| 118.2 | 296 | 7 | 36 | -16 | 103 | -46 |
| 120.5 | 20 | 378 | 113 | -206 | -47 | 87 |
| 122.1 | 211 | 10 | 11 | 10 | 49 | 45 |
| 124.4 | 39 | 640 | 239 | -391 | -97 | 159 |
| 126.8 | 563 | 34 | 12 | 20 | 81 | 138 |
| 127.3 | 399 | 1526 | 154 | -485 | 248 | -780 |
| 128.8 | 170 | 519 | 354 | 429 | 245 | 297 |
| 131.4 | 165 | 27 | 139 | -61 | 151 | -66 |
| 131.6 | 18 | 63 | 984 | 249 | 132 | 33 |
| 134.7 | 60 | 481 | 692 | -577 | -204 | 170 |
| 134.8 | 2485 | 446 | 0 | -11 | 26 | -1052 |
| 135.7 | 618 | 263 | 500 | 363 | -556 | -403 |
| 137.0 | 82 | 117 | 58 | -82 | 69 | -98 |
| 138.4 | 419 | 0 | 98 | -2 | 203 | -3 |
| 139.9 | 96 | 0 | 300 | 11 | 170 | 6 |
| 141.4 | 1541 | 867 | 149 | 360 | 479 | 1156 |
| 142.5 | 391 | 923 | 753 | -833 | -542 | 601 |
| 142.7 | 3 | 15 | 4 | 8 | -3 | -6 |
| 144.2 | 20 | 2013 | 113 | -476 | 48 | -202 |
| 144.8 | 33 | 152 | 35 | -73 | 34 | -71 |
| 146.2 | 111 | 67 | 1 | 8 | -11 | -86 |
| 148.2 | 360 | 9 | 2389 | 149 | -928 | -58 |
| 148.8 | 885 | 306 | 1 | 19 | -32 | -521 |
| 150.5 | 173 | 388 | 53 | -143 | -95 | 259 |
| 151.1 | 1179 | 47 | 28 | -36 | 181 | -235 |
| 151.8 | 1887 | 0 | 125 | 4 | -486 | -17 |
| 153.1 | 35 | 510 | 111 | -238 | -62 | 133 |
| 153.8 | 11 | 475 | 1955 | 964 | 147 | 72 |
| 154.8 | 212 | 205 | 290 | -244 | -248 | 208 |
| 155.8 | 0 | 425 | 1167 | 704 | -21 | -13 |
| 156.1 | 99 | 617 | 51 | -178 | -71 | 247 |
| 157.9 | 130 | 1160 | 59 | 263 | 88 | 389 |
| 160.1 | 38 | 788 | 29 | 150 | 33 | 173 |
| 160.6 | 215 | 418 | 533 | 472 | -338 | -300 |
| 161.5 | 1041 | 621 | 176 | -331 | 429 | -804 |
| 162.9 | 980 | 64 | 191 | 111 | -433 | -251 |
| 163.2 | 3 | 102 | 7 | 27 | -5 | -18 |
| 164.5 | 34 | 3 | 71 | 15 | -49 | -10 |
| 165.2 | 1211 | 1 | 456 | -19 | 743 | -31 |
| 166.1 | 201 | 51 | 1919 | -313 | 622 | -101 |
| 166.4 | 331 | 5 | 2024 | -97 | -818 | 39 |
| 167.3 | 892 | 2745 | 519 | -1194 | 681 | -1565 |
| 168.0 | 342 | 38 | 57 | -47 | 140 | -114 |
| 169.1 | 30 | 348 | 194 | -260 | -76 | 102 |
| 169.7 | 651 | 588 | 583 | 586 | 616 | 619 |
| 170.6 | 106 | 456 | 6 | 54 | -26 | -220 |
| 171.5 | 257 | 11 | 224 | -49 | 240 | -52 |
| 173.1 | 62 | 271 | 244 | 257 | 123 | 130 |
| 173.7 | 113 | 1358 | 29 | -199 | -57 | 391 |
| 175.4 | 104 | 4 | 692 | -53 | -269 | 21 |
| 176.5 | 76 | 1388 | 120 | 408 | -96 | -325 |
| 177.6 | 776 | 40 | 724 | 170 | 750 | 176 |
| 179.2 | 529 | 366 | 812 | 546 | 656 | 440 |
| 181.2 | 71 | 70 | 90 | -79 | 80 | -70 |
| 181.6 | 186 | 258 | 392 | -318 | -270 | 219 |
| 182.8 | 514 | 2 | 194 | -20 | -315 | 32 |
| 184.8 | 223 | 21 | 772 | -126 | -415 | 68 |
| 185.6 | 26 | 209 | 152 | 178 | -62 | -73 |
| 186.8 | 48 | 128 | 349 | 212 | 130 | 79 |
| 187.5 | 309 | 95 | 2615 | 498 | -899 | -171 |
| 188.1 | 39 | 420 | 331 | -372 | -114 | 129 |
| 188.5 | 23 | 368 | 144 | -230 | -57 | 91 |
| 191.5 | 1675 | 651 | 9 | 78 | 125 | 1044 |
| 192.9 | 2569 | 167 | 163 | -165 | -647 | 655 |
| 194.3 | 2823 | 308 | 899 | 526 | 1593 | 932 |
| 195.9 | 801 | 55 | 9 | -23 | -87 | 210 |
| 197.3 | 521 | 258 | 150 | -196 | 279 | -367 |
| 199.1 | 2967 | 815 | 75 | 248 | 473 | 1555 |
| 199.9 | 113 | 16 | 321 | -71 | -191 | 42 |
| 203.2 | 403 | 492 | 439 | -465 | -421 | 445 |
| 205.4 | 592 | 1773 | 0 | 0 | 0 | -1025 |
| 206.5 | 193 | 3 | 142 | -21 | -166 | 25 |
| 213.9 | 703 | 839 | 946 | -891 | 815 | -768 |
| 214.4 | 226 | 340 | 269 | 302 | -246 | -277 |
| 218.5 | 1559 | 639 | 2451 | 1252 | 1955 | 998 |
| 226.0 | 1087 | 21 | 773 | -128 | -917 | 152 |
| 226.8 | 548 | 5 | 24 | 11 | 116 | 51 |
| 227.2 | 247 | 14 | 794 | 104 | 443 | 58 |
| 232.2 | 163 | 845 | 509 | -656 | -288 | 371 |
| 235.8 | 384 | 377 | 277 | -323 | 326 | -380 |
| 245.5 | 0 | 3 | 1486 | 72 | -12 | -1 |
| ε∞ | 4.769 | 4.645 | 5.014 | -0.372 | -0.054 | -0.017 |

Each line is a damped oscillator, which adds S/(ω₀² − ω² − iγω) to ε∞. A harmonic calculation gives no γ, so for drawing and tabulating the curves it is set to 3 cm⁻¹ plus 2% of ω₀, which is a setting and not a result. The peaks' heights rest on that, and their areas don't. With the complex index N = √ε, the reflectivity at normal incidence is |(N − 1)/(N + 1)|² and the absorption coefficient is 4πω Im N, with ω in cm⁻¹. Where a line is strong enough for its longitudinal frequency to lie well above it compared with the damping, the real part of the permittivity along its polarisation is negative over much of the range between the two, so light of that polarisation is strongly reflected there (a reststrahlen band), with a peak reflectivity that depends on the assumed damping. The permittivity has off-diagonal entries, which mix the polarisations, so these curves from its diagonal are approximate.

| cm⁻¹ | ε xx (real, imaginary) | ε yy (real, imaginary) | ε zz (real, imaginary) | Reflectivity along x, y, z (%) | Mean absorption (cm⁻¹) |
| --- | --- | --- | --- | --- | --- |
| 4 | 10.42, 0.19 | 10.93, 0.10 | 8.10, 0.02 | 27.8 28.7 23.0 | 0.786 |
| 8 | 11.25, 0.78 | 11.30, 0.27 | 8.16, 0.04 | 29.3 29.3 23.2 | 5.44 |
| 12 | 10.28, 5.82 | 11.84, 0.99 | 8.21, 0.15 | 31.7 30.3 23.3 | 52.5 |
| 16 | 7.66, 1.28 | 12.73, 1.90 | 8.28, 0.10 | 22.4 31.9 23.4 | 34.4 |
| 20 | 9.03, 1.67 | 13.37, 4.13 | 8.48, 0.24 | 25.6 33.9 23.9 | 73.3 |
| 24 | 8.45, 1.62 | 10.88, 4.86 | 8.58, 0.42 | 24.4 31.3 24.1 | 108 |
| 28 | 8.39, 1.98 | 9.96, 6.80 | 8.66, 0.58 | 24.5 32.6 24.3 | 171 |
| 32 | 8.74, 2.37 | 7.73, 7.73 | 8.86, 0.72 | 25.5 32.3 24.8 | 239 |
| 36 | 7.98, 2.93 | 4.62, 6.02 | 9.12, 1.59 | 24.7 27.0 25.7 | 300 |
| 40 | 7.15, 2.67 | 3.83, 3.14 | 8.27, 1.70 | 22.7 17.4 24.0 | 257 |
| 44 | 7.02, 1.61 | 4.96, 1.96 | 8.19, 1.56 | 21.2 16.5 23.8 | 185 |
| 48 | 7.81, 1.68 | 5.95, 1.67 | 8.59, 2.25 | 23.1 18.6 25.1 | 205 |
| 52 | 8.91, 2.93 | 6.30, 1.32 | 8.05, 1.96 | 26.4 19.1 23.8 | 237 |
| 56 | 5.01, 3.42 | 6.92, 1.78 | 8.22, 2.86 | 20.0 21.1 25.0 | 364 |
| 60 | 5.72, 1.36 | 7.19, 2.63 | 6.74, 2.45 | 17.6 22.7 21.6 | 309 |
| 64 | 6.64, 1.14 | 5.75, 2.12 | 7.66, 2.62 | 19.9 18.8 23.7 | 301 |
| 68 | 6.80, 1.36 | 6.02, 1.61 | 5.78, 3.34 | 20.4 18.7 21.2 | 357 |
| 72 | 6.74, 1.25 | 6.46, 1.08 | 5.55, 1.51 | 20.2 19.3 17.4 | 232 |
| 76 | 7.14, 0.98 | 7.33, 1.18 | 6.19, 0.97 | 21.0 21.6 18.5 | 189 |
| 80 | 7.97, 1.17 | 8.00, 1.94 | 6.91, 0.82 | 23.1 23.7 20.4 | 236 |
| 84 | 8.13, 2.28 | 7.76, 2.99 | 7.39, 1.21 | 24.3 24.3 21.8 | 403 |
| 88 | 7.11, 2.77 | 6.09, 3.90 | 7.27, 1.63 | 22.8 22.9 21.8 | 577 |
| 92 | 7.49, 2.59 | 6.24, 1.94 | 7.41, 1.78 | 23.3 19.7 22.2 | 453 |
| 96 | 6.41, 2.73 | 7.26, 2.26 | 7.32, 1.86 | 21.3 22.4 22.1 | 516 |
| 100 | 6.87, 2.51 | 8.13, 3.80 | 7.65, 2.31 | 21.9 26.1 23.3 | 642 |
| 104 | 7.01, 2.92 | 5.56, 4.97 | 7.59, 3.62 | 22.8 24.7 24.9 | 938 |
| 108 | 5.67, 2.67 | 3.91, 3.19 | 5.28, 2.89 | 19.6 17.6 19.3 | 863 |
| 112 | 6.06, 1.97 | 4.93, 2.02 | 6.00, 1.65 | 19.3 16.6 18.7 | 550 |
| 116 | 6.72, 2.25 | 6.06, 2.11 | 6.48, 2.23 | 21.2 19.5 20.7 | 623 |
| 120 | 6.35, 1.88 | 5.98, 2.36 | 6.04, 1.59 | 19.9 19.7 18.8 | 584 |
| 124 | 7.30, 1.89 | 6.64, 2.96 | 6.90, 1.47 | 22.1 22.1 20.8 | 617 |
| 128 | 7.33, 2.72 | 5.27, 3.94 | 7.49, 2.10 | 23.2 21.8 22.7 | 902 |
| 132 | 8.27, 3.36 | 5.44, 2.54 | 7.06, 3.08 | 25.7 18.8 23.1 | 923 |
| 136 | 6.07, 5.24 | 5.64, 2.93 | 6.34, 2.87 | 25.9 20.0 21.4 | 1221 |
| 140 | 5.79, 4.14 | 6.66, 3.43 | 6.86, 2.54 | 23.0 23.0 21.9 | 1134 |
| 144 | 5.28, 3.37 | 4.75, 5.01 | 7.08, 2.89 | 20.4 24.2 22.9 | 1371 |
| 148 | 6.41, 4.13 | 4.37, 3.07 | 7.04, 4.33 | 23.9 18.0 25.2 | 1400 |
| 152 | 4.19, 5.12 | 5.29, 3.31 | 6.51, 4.29 | 24.2 20.3 24.4 | 1651 |
| 156 | 4.20, 2.88 | 4.94, 4.28 | 4.80, 4.44 | 17.1 22.3 22.6 | 1629 |
| 160 | 5.54, 3.33 | 3.99, 4.27 | 5.53, 3.34 | 20.7 21.4 20.7 | 1558 |
| 164 | 4.72, 4.39 | 4.12, 3.63 | 6.26, 4.79 | 22.4 19.4 25.1 | 1825 |
| 168 | 3.33, 3.98 | 3.36, 4.84 | 3.08, 5.31 | 20.0 23.1 24.9 | 2340 |
| 172 | 3.33, 2.58 | 2.48, 3.89 | 3.14, 3.18 | 14.6 19.7 16.7 | 1810 |
| 176 | 4.26, 2.30 | 1.86, 3.39 | 3.84, 3.08 | 15.6 18.0 17.2 | 1679 |
| 180 | 4.41, 2.42 | 1.79, 2.16 | 3.72, 3.05 | 16.2 11.3 16.9 | 1514 |
| 184 | 4.94, 2.37 | 2.54, 1.62 | 4.02, 3.33 | 17.3 9.2 18.3 | 1371 |
| 188 | 5.98, 3.10 | 2.85, 1.88 | 2.50, 3.88 | 21.1 11.0 19.6 | 1712 |
| 192 | 5.55, 5.91 | 2.77, 1.78 | 2.26, 2.22 | 27.1 10.4 11.7 | 1862 |
| 196 | 2.23, 5.81 | 2.95, 1.59 | 2.50, 1.66 | 27.5 10.1 9.3 | 1941 |
| 200 | 0.77, 4.25 | 2.99, 1.71 | 2.93, 1.27 | 25.0 10.7 9.0 | 1819 |
| 204 | 1.02, 2.42 | 2.89, 2.00 | 3.24, 1.07 | 14.7 11.6 9.5 | 1495 |
| 208 | 1.61, 1.55 | 2.29, 1.44 | 3.71, 0.92 | 7.7 7.9 10.8 | 1087 |
| 212 | 2.44, 1.40 | 2.72, 1.20 | 4.25, 1.33 | 8.1 8.2 13.3 | 983 |
| 216 | 2.57, 1.65 | 2.50, 1.18 | 4.00, 1.97 | 9.5 7.4 14.1 | 1208 |
| 220 | 2.28, 1.57 | 2.45, 0.80 | 3.08, 1.94 | 8.5 6.0 11.7 | 1176 |
| 224 | 2.55, 1.40 | 2.75, 0.48 | 3.24, 1.40 | 8.4 6.5 10.4 | 891 |
| 228 | 2.09, 1.34 | 3.07, 0.49 | 2.99, 1.35 | 7.0 7.8 9.5 | 921 |
| 232 | 2.23, 0.77 | 3.07, 0.74 | 3.04, 0.95 | 5.2 8.2 8.5 | 713 |
| 236 | 2.41, 0.57 | 2.85, 0.56 | 3.18, 0.69 | 5.3 7.0 8.5 | 536 |
| 240 | 2.59, 0.32 | 2.94, 0.28 | 3.46, 0.57 | 5.6 7.0 9.4 | 338 |
| 244 | 2.82, 0.20 | 3.11, 0.16 | 3.57, 0.86 | 6.5 7.7 10.2 | 341 |
| 248 | 3.01, 0.15 | 3.25, 0.11 | 3.14, 0.68 | 7.2 8.2 8.3 | 275 |
| 252 | 3.16, 0.12 | 3.36, 0.09 | 3.28, 0.31 | 7.8 8.6 8.5 | 150 |
| 256 | 3.28, 0.10 | 3.45, 0.07 | 3.48, 0.18 | 8.3 9.0 9.1 | 101 |
| 260 | 3.38, 0.08 | 3.52, 0.06 | 3.63, 0.12 | 8.7 9.3 9.7 | 77.0 |
| 264 | 3.47, 0.07 | 3.59, 0.05 | 3.74, 0.10 | 9.1 9.6 10.1 | 63.0 |
| 268 | 3.54, 0.06 | 3.65, 0.04 | 3.83, 0.08 | 9.4 9.8 10.5 | 53.5 |
| 272 | 3.61, 0.05 | 3.70, 0.04 | 3.91, 0.06 | 9.6 10.0 10.8 | 46.6 |
| 276 | 3.67, 0.05 | 3.75, 0.04 | 3.98, 0.05 | 9.9 10.2 11.0 | 41.3 |
| 280 | 3.73, 0.04 | 3.79, 0.03 | 4.04, 0.05 | 10.1 10.3 11.3 | 37.1 |
| 284 | 3.78, 0.04 | 3.83, 0.03 | 4.09, 0.04 | 10.3 10.5 11.5 | 33.6 |

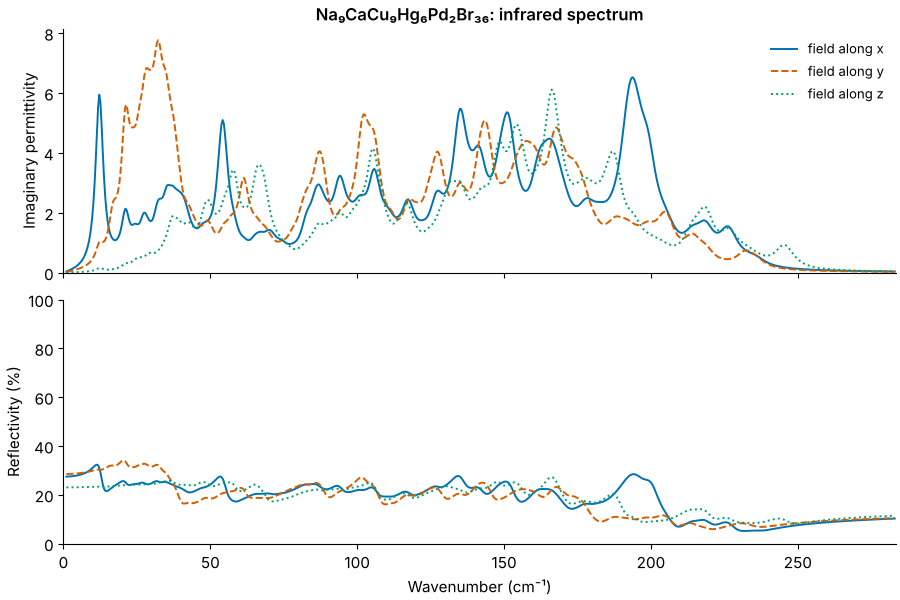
The imaginary permittivity (top) and the reflectivity at normal incidence (bottom) of polymorph F1 of Na9CaCu9Hg6Pd2Br36, for light polarised along each Cartesian axis. Each line has an assumed width of 3 cm⁻¹ plus 2% of its frequency.

Without damping, the widest bands of negative permittivity are 199–202 cm⁻¹ along x; 174–175 cm⁻¹ along y; 188–190 cm⁻¹ along z. Any weak mode's break ends a band here, so a whole band can be much wider. The widest bands were found on a grid that stops at some weak modes' narrow breaks and steps over others; with no break under 0.5 cm⁻¹ ending one, the widest is 37–40 cm⁻¹ along y; only bands with an end that moves by over 3% are named, and only for this ordering.

## Error bars

The whole strength is 4678 ± 53 km/mol per formula unit. Worked out again, it changes by 52.3 with the Born charges raised by the program's estimate of their error. With the field's response in HSE06 instead it is 4690 km/mol per formula unit, which the error bar leaves out.

The error bars are numerical, and rounded up. They leave out the functional's own error, which is usually the larger, and all effects of temperature.

## Limits

Widths are assumed. Overtones, combinations, free carriers and the shifts that a powder's grains cause are left out.
